# Inelastic neutron scattering: Fe3Si4Se12F, polymorph S1

The nominal charges in Fe3Si4Se12F are Fe +3, Si +4, Se -2 and F -1.

The phonons here are calculated in the learned interatomic potential that was used for the structure search.

A neutron that creates a phonon loses that phonon's energy, so the scattering at each momentum transfer Q maps the spectrum. For one mode of angular frequency ω and eigenvector e, the strength is |Σ b·exp(−Q·U·Q/2)·(Q·e)/√m|²·(n + 1)·ħ/(2ω). Σ runs over the primitive cell's N atoms, b is the natural element's coherent scattering length in pymatgen's table, U the atom's mean square displacement, m its mass and n the mode's occupation. The dynamical matrix is taken at Q with the atoms' positions in its phases, so e already holds the phase factor through which the atoms interfere. S(Q, E) is the sum of the strengths in an energy bin, averaged over the directions of Q, and divided by N and by the bin's width. Modes under 0.1 THz are left out.

Polymorph S1's values are those of ordering S1 (P1, 20 atoms) alone. It stands for 100% of the weight at 300 K, which is its own and that of any other orderings that weren't calculated and are assigned to it. It is periodic, so disorder among the sites isn't included.

## Polymorph S1

The phonons are the learned potential's, from a supercell of 1880 atoms. In each of 40 shells of Q, 0.25 1/Å thick, 100 vectors were drawn at random. The table gives S(Q, E) in thousandths of fm² per meV and atom, averaged over ranges of Q in 1/Å. Empty rows are skipped. Below the optical modes the scattering comes from few of the vectors, and is the least sure. Warming fills the low modes, but its thermal factor also weakens every one-phonon line, so the warm spectrum can lie under the cold one at high energies.

| Energy (meV) | 20 K, Q 0 to 2 | 20 K, Q 2 to 4 | 20 K, Q 4 to 6 | 20 K, Q 6 to 8 | 20 K, Q 8 to 10 | 300 K, Q 2 to 10 |
| --- | --- | --- | --- | --- | --- | --- |
| 0.0 to 2.6 | 1.6 | 38.3 | 84.4 | 159.6 | 259.2 | 603.3 |
| 2.6 to 5.2 | 7.8 | 99.0 | 216.2 | 370.7 | 586.5 | 846.6 |
| 5.2 to 7.8 | 9.2 | 94.2 | 212.0 | 404.0 | 614.1 | 644.1 |
| 7.8 to 10.4 | 5.6 | 80.0 | 186.6 | 323.7 | 523.2 | 431.8 |
| 10.4 to 13.0 | 3.5 | 52.1 | 123.9 | 211.6 | 342.8 | 243.3 |
| 13.0 to 15.6 | 3.9 | 38.7 | 92.8 | 164.0 | 253.7 | 145.8 |
| 15.6 to 18.2 | 3.2 | 28.7 | 72.5 | 129.1 | 201.7 | 106.7 |
| 18.2 to 20.8 | 2.4 | 22.7 | 57.5 | 102.9 | 163.9 | 78.8 |
| 20.8 to 23.4 | 0.9 | 7.4 | 18.4 | 32.5 | 47.2 | 20.2 |
| 23.4 to 26.0 | 4.2 | 22.3 | 60.2 | 112.9 | 161.9 | 63.9 |
| 26.0 to 28.6 | 5.6 | 23.1 | 65.5 | 127.3 | 185.1 | 70.4 |
| 28.6 to 31.1 | 3.4 | 13.6 | 38.7 | 75.1 | 112.4 | 42.6 |
| 31.1 to 33.7 | 1.1 | 3.1 | 10.9 | 18.8 | 26.2 | 10.3 |
| 33.7 to 36.3 | 1.2 | 4.8 | 15.9 | 27.9 | 41.7 | 13.0 |
| 44.1 to 46.7 | 0.6 | 2.6 | 8.6 | 14.3 | 19.8 | 6.9 |
| 46.7 to 49.3 | 0.3 | 1.4 | 5.2 | 8.2 | 11.6 | 4.4 |
| 49.3 to 51.9 | 0.6 | 2.6 | 8.3 | 14.8 | 20.5 | 7.5 |
| 51.9 to 54.5 | 0.7 | 2.7 | 8.9 | 15.4 | 20.9 | 7.5 |
| 54.5 to 57.1 | 0.1 | 0.6 | 2.1 | 4.0 | 5.9 | 1.9 |
| 57.1 to 59.7 | 0.6 | 2.3 | 7.3 | 14.1 | 20.2 | 5.8 |
| 59.7 to 62.3 | 0.3 | 1.0 | 3.6 | 5.7 | 7.7 | 2.4 |
| 62.3 to 64.9 | 0.1 | 0.4 | 1.2 | 1.9 | 2.5 | 0.8 |
| 64.9 to 67.5 | 0.1 | 0.3 | 0.6 | 1.2 | 1.4 | 0.5 |
| 67.5 to 70.1 | 0.0 | 0.0 | 0.1 | 0.1 | 0.2 | 0.1 |
| 109.0 to 111.6 | 0.2 | 1.3 | 2.3 | 5.4 | 6.0 | 1.4 |
| 111.6 to 114.2 | 0.1 | 0.3 | 0.5 | 1.1 | 1.4 | 0.3 |

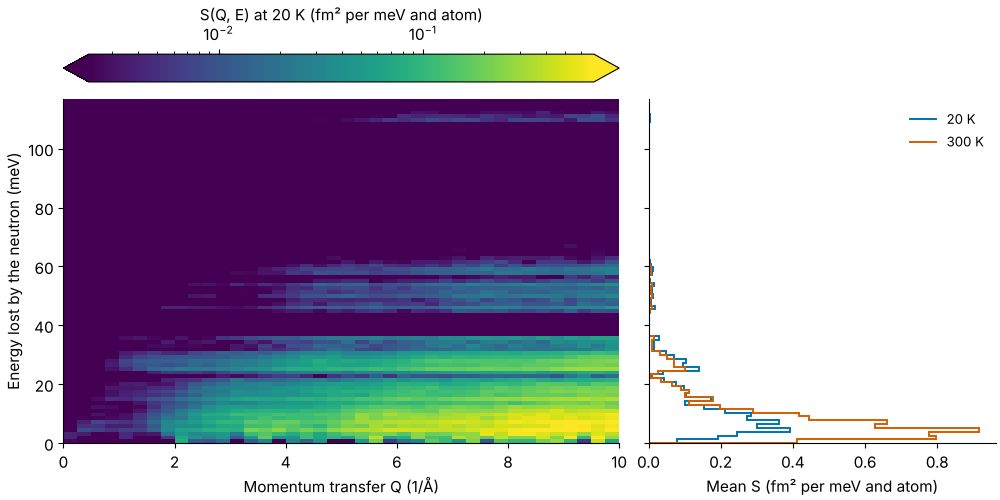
The coherent one-phonon scattering by a powder of S1 at 20 K (left, on a logarithmic scale), and its mean over Q from 2 to 10 1/Å at two temperatures (right). The speckle comes from sampling 100 vectors in each shell of Q.

These are the peaks of the mean spectrum at 20 K. A peak is a bin, 1.30 meV wide, that stands over three combined standard errors above the dip between it and any higher one. The search starts after the first bin that lies wholly above 0.1 THz, and at most the ten highest are listed.

| Energy (meV) | THz | S (fm² per meV and atom) | Standard error of S over ten batches of directions |
| --- | --- | --- | --- |
| 4.5 | 1.10 | 0.3919 | ±0.0097 |
| 7.1 | 1.73 | 0.3608 | ±0.0084 |
| 14.9 | 3.61 | 0.1722 | ±0.0023 |
| 17.5 | 4.24 | 0.1129 | ±0.0020 |
| 25.3 | 6.12 | 0.1397 | ±0.0015 |
| 27.9 | 6.75 | 0.1036 | ±0.0012 |
| 35.7 | 8.63 | 0.0290 | ±0.0007 |
| 46.1 | 11.14 | 0.0175 | ±0.0004 |
| 50.0 | 12.08 | 0.0136 | ±0.0002 |
| 53.9 | 13.02 | 0.0152 | ±0.0004 |

## Limits

As a test, six supercells were drawn from the harmonic phonons' own distribution of displacements, with zero-point motion. This is the rms force that the harmonic constants miss in them, as a share of the whole, at the first of 100, 300 and 600 K where it passes 40%. The test's supercell is smaller than the phonons', and has harmonic constants of its own. A large share need not shift an element's mean frequency much.

| T (K) | All atoms of S1 | F | Si | Fe | Se |
| --- | --- | --- | --- | --- | --- |
| 300 | 30% | 56% | 28% | 29% | 22% |

The bars cover the sampling alone. Incoherent scattering, absorption, scattering by several phonons and the modes' widths are left out, as is which Q and E an instrument can reach. For F in S1 56% of the rms force isn't harmonic at 300 K, so that element's motion is rough from there. No separate long-range electric term is added to the phonons, so the splitting of longitudinal from transverse optical modes is missing at Γ and rough near it. The potential has no spins, and magnetic scattering is left out.
